# Phonon polaritons: TaVAu2O6, polymorph F2

The nominal charges in TaVAu2O6 are Ta +5, V +5, Au +1 and O -2.

The state of this polymorph that was run is F2-1.

The modes are from r²SCAN+rVV10, and the response to a field from r²SCAN, in our DFT code.

Light and a polar vibration of the same frequency mix into a phonon polariton. Its wave vector is k = 2πν√ε(ν), where ε(ν) is ε∞ plus each mode's S/(ν₀² − ν²). The strengths S follow from the Born charges and the modes, and are printed in the log of the infrared spectrum.

With ε∞ of 7.398, 8.907 and 7.723 along x, y and z, and without damping, these give the following. A dash marks a negative permittivity, at which no wave travels. Only the diagonal is used, which is approximate in a crystal of this low symmetry.

| cm⁻¹ | ε xx | ε yy | ε zz | k/2π along x, y, z's fields (cm⁻¹) |
| --- | --- | --- | --- | --- |
| 15.4 | 14.43 | 23.25 | 12.48 | 58 74 54 |
| 30.4 | 14.53 | 23.80 | 12.58 | 116 148 108 |
| 45.4 | 14.74 | 25.21 | 12.83 | 174 228 163 |
| 60.4 | 15.02 | 25.37 | 12.72 | 234 304 215 |
| 75.4 | 13.71 | 14.43 | 10.11 | 279 286 240 |
| 90.4 | -8.84 | 22.30 | -1.73 | – 427 – |
| 105.4 | 16.63 | 25.39 | 10.00 | 430 531 333 |
| 120.4 | 9.33 | 30.70 | 11.65 | 368 667 411 |
| 135.4 | 13.90 | 28.00 | 13.26 | 505 716 493 |
| 150.4 | 15.57 | 40.00 | 14.75 | 593 951 578 |
| 165.4 | 18.87 | 70.20 | 18.73 | 718 1386 716 |
| 180.4 | -18.40 | -376.32 | -29.10 | – – – |
| 195.4 | 10.75 | -28.07 | 3.13 | 641 – 345 |
| 210.4 | 13.49 | -6.80 | 9.71 | 773 – 655 |
| 225.4 | 15.72 | -1.04 | 11.64 | 894 – 769 |
| 240.4 | 15.07 | 3.56 | 13.29 | 933 454 876 |
| 255.4 | 21.21 | 6.53 | 16.99 | 1176 653 1053 |
| 270.4 | 150.60 | 9.96 | 89.40 | 3318 854 2557 |
| 285.4 | 20.30 | 4.58 | 54.63 | 1286 611 2110 |
| 300.4 | 6.58 | 8.99 | -0.12 | 771 901 – |
| 315.4 | 10.41 | 11.95 | 5.25 | 1018 1090 723 |
| 330.4 | 13.14 | 13.08 | 7.32 | 1198 1195 894 |
| 345.4 | 19.15 | 27.45 | 8.91 | 1512 1810 1031 |
| 360.4 | 5.86 | 4.24 | 8.97 | 873 742 1079 |
| 375.4 | 15.44 | 8.58 | 10.99 | 1475 1100 1245 |
| 390.4 | 88.15 | 10.13 | 27.62 | 3665 1242 2052 |
| 405.4 | 2.00 | 11.18 | 14.51 | 573 1355 1544 |
| 420.4 | 7.44 | 11.62 | 3.45 | 1147 1433 781 |
| 435.4 | 9.85 | 12.52 | 7.71 | 1367 1540 1209 |
| 450.4 | 11.84 | 13.26 | 9.43 | 1550 1640 1383 |
| 465.4 | 14.54 | 14.02 | 11.33 | 1774 1743 1566 |
| 480.4 | 21.59 | 14.85 | 16.05 | 2232 1851 1925 |
| 495.4 | -59.38 | 15.81 | -38.83 | – 1970 – |
| 510.4 | 2.87 | 16.96 | 2.76 | 865 2102 849 |
| 525.4 | 14.52 | 18.39 | 5.97 | 2002 2253 1283 |
| 540.4 | 4.43 | 20.29 | 7.04 | 1137 2434 1434 |
| 555.4 | 7.24 | 22.95 | 7.90 | 1494 2660 1561 |
| 570.4 | 8.53 | 27.02 | 8.57 | 1666 2965 1670 |
| 585.4 | 9.43 | 34.13 | 9.19 | 1798 3420 1774 |
| 600.4 | 10.18 | 49.97 | 9.83 | 1916 4244 1883 |
| 615.4 | 10.88 | 117.45 | 10.59 | 2029 6669 2002 |
| 630.4 | 11.56 | -160.12 | 11.57 | 2144 – 2145 |
| 645.4 | 12.29 | -38.16 | 13.03 | 2262 – 2329 |
| 660.4 | 13.09 | -17.83 | 15.58 | 2389 – 2607 |
| 675.4 | 14.03 | -7.67 | 21.73 | 2530 – 3149 |
| 690.4 | 15.40 | -9.32 | 62.63 | 2709 – 5464 |
| 705.4 | 16.18 | -4.39 | -21.23 | 2837 – – |
| 720.4 | 18.10 | -2.03 | -3.50 | 3065 – – |
| 735.4 | 20.70 | -0.43 | 0.99 | 3346 – 733 |
| 750.4 | 24.78 | 0.76 | 3.15 | 3736 653 1331 |
| 765.4 | 32.48 | 1.68 | 4.53 | 4362 992 1628 |
| 780.4 | 54.75 | 2.42 | 5.73 | 5774 1214 1868 |
| 795.4 | -329.72 | 3.03 | 1.71 | – 1384 1041 |
| 810.4 | 4.64 | 3.53 | 6.68 | 1746 1524 2095 |
| 825.4 | 454.56 | 3.97 | 14.25 | 17598 1644 3116 |
| 840.4 | -35.13 | 4.34 | 8.60 | – 1750 2465 |
| 855.4 | -15.50 | 4.66 | 14.51 | – 1847 3258 |
| 870.4 | -10.26 | 4.95 | -12.51 | – 1936 – |
| 885.4 | -5.59 | 5.20 | 1.46 | – 2019 1068 |
| 900.4 | -3.00 | 5.42 | 3.60 | – 2097 1708 |
| 915.4 | -1.16 | 5.62 | 4.56 | – 2171 1954 |
| 930.4 | 0.32 | 5.81 | 5.16 | 525 2242 2113 |
| 945.4 | 1.68 | 5.97 | 5.64 | 1227 2310 2246 |
| 960.4 | 3.34 | 6.12 | 6.18 | 1754 2376 2387 |
| 975.4 | 7.34 | 6.26 | 7.39 | 2642 2440 2652 |
| 990.4 | -12.86 | 6.38 | 1.39 | – 2502 1169 |
| 1005.4 | -0.80 | 6.50 | 5.00 | – 2563 2248 |
| 1020.4 | 1.00 | 6.61 | 5.54 | 1022 2623 2403 |
| 1035.4 | 1.88 | 6.70 | 5.82 | 1421 2681 2497 |
| 1050.4 | 2.46 | 6.80 | 6.00 | 1649 2738 2572 |
| 1065.4 | 2.90 | 6.88 | 6.13 | 1814 2795 2638 |
| 1080.4 | 3.25 | 6.96 | 6.24 | 1947 2851 2699 |
| 1095.4 | 3.54 | 7.04 | 6.33 | 2061 2906 2757 |
| 1110.4 | 3.79 | 7.11 | 6.41 | 2161 2960 2812 |
| 1125.4 | 4.00 | 7.17 | 6.48 | 2252 3014 2866 |
| 1140.4 | 4.20 | 7.24 | 6.55 | 2336 3068 2918 |
| 1155.4 | 4.37 | 7.29 | 6.60 | 2415 3120 2969 |
| 1170.4 | 4.52 | 7.35 | 6.65 | 2489 3173 3019 |
| 1185.4 | 4.66 | 7.40 | 6.70 | 2559 3225 3069 |
| 1200.4 | 4.79 | 7.45 | 6.74 | 2627 3277 3117 |
| 1215.4 | 4.91 | 7.50 | 6.78 | 2692 3328 3166 |
| 1230.4 | 5.01 | 7.54 | 6.82 | 2755 3379 3213 |
| 1245.4 | 5.11 | 7.58 | 6.85 | 2816 3430 3261 |
| 1260.4 | 5.21 | 7.62 | 6.89 | 2876 3480 3307 |

Where some of the whole tensor's principal values are negative and others positive the crystal is hyperbolic, and guides light on cones. These are the ranges over which the number of negative values stays the same, leaving out those narrower than 3 cm⁻¹:

| From (cm⁻¹) | To (cm⁻¹) | Signs |
| --- | --- | --- |
| 179 | 189 | two negative |
| 190 | 193 | one principal value negative |
| 195 | 215 | one principal value negative |
| 217 | 228 | one principal value negative |
| 272 | 280 | one principal value negative |
| 283 | 287 | one principal value negative |
| 288 | 301 | one principal value negative |
| 350 | 353 | one principal value negative |
| 392 | 405 | one principal value negative |
| 412 | 415 | one principal value negative |
| 493 | 516 | one principal value negative |
| 529 | 536 | one principal value negative |
| 625 | 680 | one principal value negative |
| 683 | 695 | one principal value negative |
| 696 | 731 | two negative |
| 731 | 740 | one principal value negative |
| 794 | 810 | one principal value negative |
| 826 | 865 | one principal value negative |
| 866 | 880 | two negative |
| 881 | 927 | one principal value negative |
| 986 | 1014 | one principal value negative |

A flat face binds a surface polariton near where ε rises through −1, and a small sphere resonates where it rises through −2. Taking each axis as if it were isotropic, and leaving out crossings that lie within 1 cm⁻¹ of a mode with strength along that axis:

| Axis | ε = −1 (cm⁻¹) | ε = −2 (cm⁻¹) |
| --- | --- | --- |
| x | 117, 183, 279, 292, 357, 402, 506, 533, 809, 917, 1004 | 117, 182, 278, 291, 357, 401, 505, 533, 809, 908, 1001 |
| y | 72, 215, 225, 282, 356, 680, 729 | 72, 215, 223, 282, 355, 680, 721 |
| z | 184, 194, 275, 299, 394, 417, 504, 727, 879, 989 | 184, 194, 275, 298, 394, 416, 503, 724, 877, 989 |

With a break of under 0.5 cm⁻¹ taken as none, the widest band in which ε is under −1 is 865.5–916.9 cm⁻¹ along x, 624.6–680.2 cm⁻¹ along y and 695.6–727.0 cm⁻¹ along z. Such a band can end within 1 cm⁻¹ of a mode, and so at a crossing that the table leaves out.

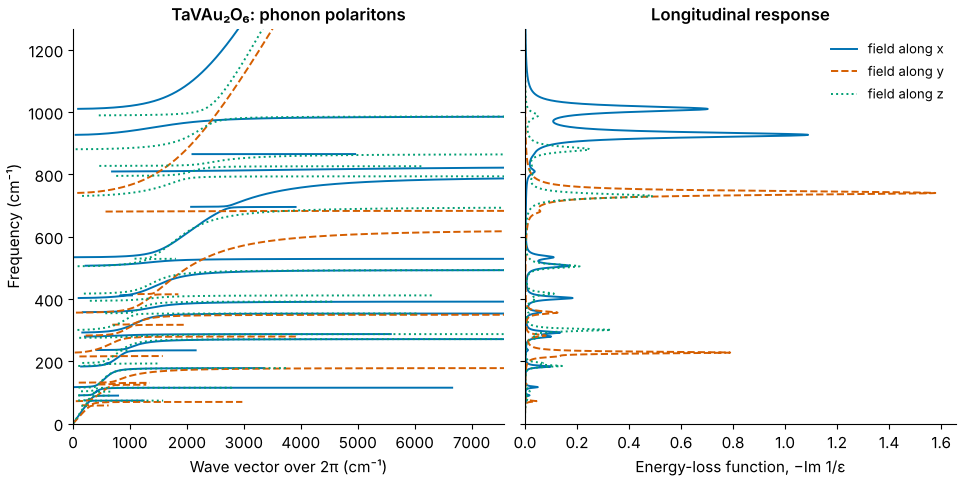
Left: the dispersion of light in polymorph F2 of TaVAu2O6, without damping, for a field along each Cartesian axis. No wave travels where a curve is missing. Right: the energy-loss function with the assumed widths, which peaks at the longitudinal frequencies.

The widest ranges over which it is hyperbolic without a break, on a grid with steps of 0.21 cm⁻¹, are 826–927, 683–740 and 625–680 cm⁻¹.
